# Inelastic neutron scattering: BeXe5Cl12, polymorph S2

The nominal charges in BeXe5Cl12 are Be +2, Xe +2 and Cl -1.

The phonons here are calculated in the learned interatomic potential that was used for the structure search.

A neutron that creates a phonon loses that phonon's energy, so the scattering at each momentum transfer Q maps the spectrum. For one mode of angular frequency ω and eigenvector e, the strength is |Σ b·exp(−Q·U·Q/2)·(Q·e)/√m|²·(n + 1)·ħ/(2ω). Σ runs over the primitive cell's N atoms, b is the natural element's coherent scattering length in pymatgen's table, U the atom's mean square displacement, m its mass and n the mode's occupation. The dynamical matrix is taken at Q with the atoms' positions in its phases, so e already holds the phase factor through which the atoms interfere. S(Q, E) is the sum of the strengths in an energy bin, averaged over the directions of Q, and divided by N and by the bin's width. Modes under 0.1 THz are left out.

## Polymorph S2

The phonons are the learned potential's, from a supercell of 1188 atoms. In each of 40 shells of Q, 0.25 1/Å thick, 100 vectors were drawn at random. The table gives S(Q, E) in thousandths of fm² per meV and atom, averaged over ranges of Q in 1/Å. Empty rows are skipped. Below the optical modes the scattering comes from few of the vectors, and is the least sure. Warming fills the low modes, but its thermal factor also weakens every one-phonon line, so the warm spectrum can lie under the cold one at high energies.

| Energy (meV) | 20 K, Q 0 to 2 | 20 K, Q 2 to 4 | 20 K, Q 4 to 6 | 20 K, Q 6 to 8 | 20 K, Q 8 to 10 | 300 K, Q 2 to 10 |
| --- | --- | --- | --- | --- | --- | --- |
| 0.0 to 2.3 | 107.2 | 637.1 | 1279.8 | 2228.4 | 2527.6 | 1002.8 |
| 2.3 to 4.6 | 66.3 | 474.8 | 963.7 | 1584.8 | 1798.5 | 542.1 |
| 4.6 to 7.0 | 80.3 | 545.9 | 1164.5 | 1786.3 | 1977.1 | 415.8 |
| 7.0 to 9.3 | 59.8 | 442.3 | 964.6 | 1497.0 | 1613.6 | 256.1 |
| 9.3 to 11.6 | 21.0 | 151.5 | 344.4 | 538.5 | 598.0 | 82.3 |
| 11.6 to 13.9 | 1.4 | 16.4 | 28.8 | 61.2 | 79.0 | 17.9 |
| 13.9 to 16.3 | 1.4 | 15.9 | 37.7 | 56.5 | 69.9 | 16.5 |
| 16.3 to 18.6 | 1.6 | 11.9 | 30.2 | 55.8 | 67.0 | 12.4 |
| 18.6 to 20.9 | 0.6 | 6.6 | 13.0 | 30.8 | 38.9 | 6.3 |
| 20.9 to 23.2 | 0.4 | 5.1 | 11.2 | 26.5 | 31.7 | 5.3 |
| 23.2 to 25.6 | 0.5 | 8.1 | 17.8 | 30.3 | 38.8 | 7.0 |
| 25.6 to 27.9 | 0.6 | 9.3 | 18.8 | 30.1 | 43.1 | 7.1 |
| 27.9 to 30.2 | 0.2 | 1.1 | 3.0 | 5.1 | 5.2 | 1.1 |
| 30.2 to 32.5 | 0.1 | 1.4 | 2.5 | 4.8 | 5.6 | 1.0 |
| 32.5 to 34.9 | 0.2 | 1.4 | 2.2 | 6.0 | 8.2 | 1.0 |
| 34.9 to 37.2 | 0.2 | 1.5 | 3.0 | 6.0 | 8.9 | 1.0 |
| 37.2 to 39.5 | 0.3 | 2.2 | 4.9 | 9.5 | 11.4 | 1.6 |
| 39.5 to 41.8 | 0.8 | 5.0 | 10.0 | 17.1 | 23.5 | 2.8 |
| 41.8 to 44.1 | 0.5 | 1.9 | 5.0 | 9.3 | 12.5 | 1.3 |
| 53.4 to 55.8 | 1.9 | 9.9 | 28.5 | 40.0 | 52.5 | 6.7 |
| 55.8 to 58.1 | 0.9 | 5.6 | 12.7 | 20.1 | 25.7 | 3.3 |
| 60.4 to 62.7 | 0.0 | 0.0 | 0.1 | 0.1 | 0.3 | 0.0 |
| 62.7 to 65.1 | 0.0 | 1.5 | 2.9 | 4.6 | 6.4 | 1.1 |
| 65.1 to 67.4 | 0.0 | 0.5 | 1.9 | 4.0 | 5.0 | 0.8 |
| 67.4 to 69.7 | 6.1 | 25.5 | 70.9 | 82.6 | 116.6 | 5.9 |
| 69.7 to 72.0 | 0.0 | 0.7 | 1.8 | 2.9 | 4.1 | 0.6 |
| 72.0 to 74.3 | 0.0 | 0.7 | 1.7 | 2.6 | 4.2 | 0.6 |
| 74.3 to 76.7 | 0.8 | 5.3 | 14.2 | 18.6 | 27.3 | 3.3 |
| 76.7 to 79.0 | 1.1 | 5.7 | 15.9 | 23.4 | 33.2 | 3.7 |
| 79.0 to 81.3 | 0.3 | 2.1 | 5.6 | 6.3 | 11.2 | 1.4 |
| 81.3 to 83.6 | 0.2 | 0.8 | 2.8 | 3.5 | 5.5 | 0.9 |
| 83.6 to 86.0 | 0.3 | 1.1 | 3.0 | 3.1 | 5.8 | 1.0 |
| 86.0 to 88.3 | 0.6 | 1.5 | 4.4 | 6.6 | 9.1 | 1.6 |
| 88.3 to 90.6 | 0.6 | 1.4 | 3.7 | 8.0 | 9.3 | 1.5 |

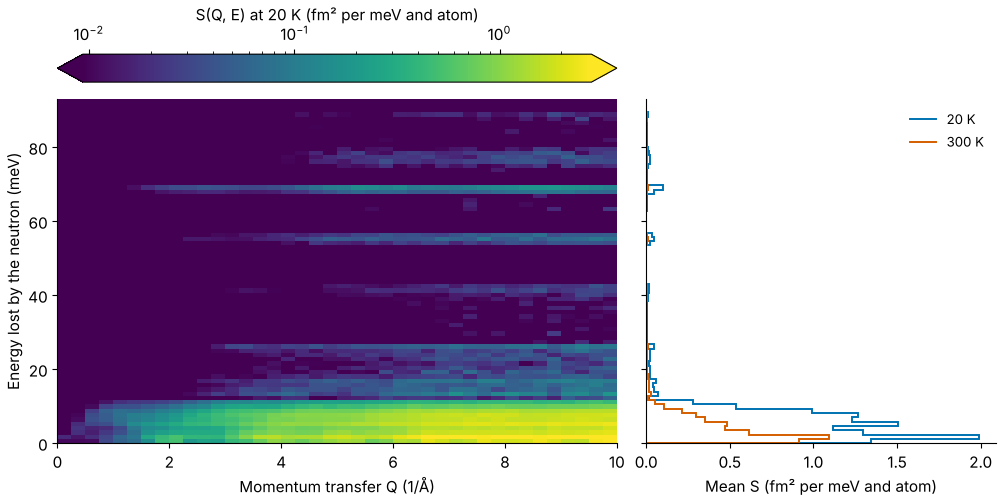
The coherent one-phonon scattering by a powder of S2 at 20 K (left, on a logarithmic scale), and its mean over Q from 2 to 10 1/Å at two temperatures (right). The speckle comes from sampling 100 vectors in each shell of Q.

These are the peaks of the mean spectrum at 20 K. A peak is a bin, 1.16 meV wide, that stands over three combined standard errors above the dip between it and any higher one. The search starts after the first bin that lies wholly above 0.1 THz, and at most the ten highest are listed. The spectrum is highest at 1.7 meV, with S = 1.9909 ±0.0236, but that bin doesn't pass this test, so the table omits it.

| Energy (meV) | THz | S (fm² per meV and atom) | Standard error of S over ten batches of directions |
| --- | --- | --- | --- |
| 5.2 | 1.26 | 1.5060 | ±0.0061 |
| 7.6 | 1.83 | 1.2647 | ±0.0070 |
| 13.4 | 3.23 | 0.0732 | ±0.0031 |
| 16.8 | 4.07 | 0.0573 | ±0.0031 |
| 26.1 | 6.32 | 0.0464 | ±0.0013 |
| 41.2 | 9.97 | 0.0172 | ±0.0006 |
| 55.2 | 13.34 | 0.0437 | ±0.0013 |
| 69.1 | 16.71 | 0.1013 | ±0.0022 |
| 76.1 | 18.40 | 0.0217 | ±0.0008 |
| 88.9 | 21.49 | 0.0112 | ±0.0006 |

## Limits

As a test, six supercells were drawn from the harmonic phonons' own distribution of displacements, with zero-point motion. This is the rms force that the harmonic constants miss in them, as a share of the whole, at the first of 100, 300 and 600 K where it passes 40%. The test's supercell is smaller than the phonons', and has harmonic constants of its own. A large share need not shift an element's mean frequency much.

| T (K) | All atoms of S2 | Be | Cl | Xe |
| --- | --- | --- | --- | --- |
| 100 | 58% | 25% | 61% | 47% |

The bars cover the sampling alone. Incoherent scattering, absorption, scattering by several phonons and the modes' widths are left out, as is which Q and E an instrument can reach. For these phonons DFT's structure of S2 was relaxed afresh in the learned potential, which changed it by 3.0% in volume and up to 0.50 Å in an atom's place. The phonons are those of the result, which can differ from the search's structure too. In S2 58% of the rms force at 100 K isn't harmonic, so its values at that temperature and above are rough. No separate long-range electric term is added to the phonons, so the splitting of longitudinal from transverse optical modes is missing at Γ and rough near it.
